# Inelastic neutron scattering: Ti2Si3Se9O, polymorph S2

The nominal charges in Ti2Si3Se9O are Ti +4, Si +4, Se -2 and O -2.

The phonons here are calculated in the learned interatomic potential that was used for the structure search.

A neutron that creates a phonon loses that phonon's energy, so the scattering at each momentum transfer Q maps the spectrum. For one mode of angular frequency ω and eigenvector e, the strength is |Σ b·exp(−Q·U·Q/2)·(Q·e)/√m|²·(n + 1)·ħ/(2ω). Σ runs over the primitive cell's N atoms, b is the natural element's coherent scattering length in pymatgen's table, U the atom's mean square displacement, m its mass and n the mode's occupation. The dynamical matrix is taken at Q with the atoms' positions in its phases, so e already holds the phase factor through which the atoms interfere. S(Q, E) is the sum of the strengths in an energy bin, averaged over the directions of Q, and divided by N and by the bin's width. Modes under 0.1 THz are left out.

## Polymorph S2

The phonons are the learned potential's, from a supercell of 1935 atoms. In each of 40 shells of Q, 0.25 1/Å thick, 100 vectors were drawn at random. The table gives S(Q, E) in thousandths of fm² per meV and atom, averaged over ranges of Q in 1/Å. Empty rows are skipped. Below the optical modes the scattering comes from few of the vectors, and is the least sure. Warming fills the low modes, but its thermal factor also weakens every one-phonon line, so the warm spectrum can lie under the cold one at high energies.

| Energy (meV) | 20 K, Q 0 to 2 | 20 K, Q 2 to 4 | 20 K, Q 4 to 6 | 20 K, Q 6 to 8 | 20 K, Q 8 to 10 | 300 K, Q 2 to 10 |
| --- | --- | --- | --- | --- | --- | --- |
| 0.0 to 2.6 | 1.4 | 25.1 | 37.1 | 90.0 | 145.4 | 404.5 |
| 2.6 to 5.2 | 3.6 | 39.9 | 79.2 | 168.8 | 264.0 | 484.1 |
| 5.2 to 7.8 | 5.7 | 47.5 | 118.2 | 224.3 | 348.2 | 419.9 |
| 7.8 to 10.4 | 7.1 | 49.6 | 126.5 | 236.4 | 350.6 | 337.2 |
| 10.4 to 13.0 | 6.8 | 49.7 | 129.3 | 236.3 | 369.1 | 297.2 |
| 13.0 to 15.5 | 4.4 | 32.3 | 83.3 | 149.4 | 237.0 | 166.3 |
| 15.5 to 18.1 | 4.1 | 30.0 | 78.4 | 142.5 | 221.1 | 141.9 |
| 18.1 to 20.7 | 2.6 | 22.1 | 57.8 | 106.3 | 167.0 | 95.4 |
| 20.7 to 23.3 | 2.0 | 13.8 | 36.6 | 66.9 | 106.3 | 55.8 |
| 23.3 to 25.9 | 0.8 | 6.1 | 14.3 | 27.9 | 44.2 | 21.2 |
| 25.9 to 28.5 | 1.1 | 7.6 | 20.1 | 37.4 | 57.5 | 26.0 |
| 28.5 to 31.1 | 1.0 | 7.6 | 19.5 | 33.9 | 51.1 | 22.5 |
| 31.1 to 33.7 | 0.9 | 6.1 | 16.9 | 28.1 | 41.1 | 17.3 |
| 33.7 to 36.3 | 0.5 | 3.4 | 8.6 | 14.7 | 23.1 | 9.3 |
| 36.3 to 38.9 | 0.6 | 4.5 | 12.9 | 20.6 | 33.5 | 13.2 |
| 38.9 to 41.5 | 0.9 | 4.7 | 12.8 | 22.2 | 34.3 | 12.8 |
| 41.5 to 44.1 | 0.2 | 1.5 | 3.9 | 6.8 | 9.7 | 4.2 |
| 44.1 to 46.6 | 0.3 | 1.7 | 6.0 | 9.8 | 14.2 | 5.7 |
| 46.6 to 49.2 | 0.5 | 2.1 | 7.1 | 11.8 | 18.1 | 7.0 |
| 49.2 to 51.8 | 0.4 | 1.9 | 6.0 | 11.2 | 15.4 | 6.1 |
| 51.8 to 54.4 | 0.5 | 2.0 | 6.8 | 10.8 | 16.1 | 6.3 |
| 54.4 to 57.0 | 0.3 | 1.7 | 5.7 | 9.9 | 14.4 | 5.4 |
| 57.0 to 59.6 | 0.4 | 1.7 | 5.4 | 9.7 | 14.1 | 5.1 |
| 59.6 to 62.2 | 0.2 | 1.0 | 2.9 | 5.2 | 7.6 | 2.7 |
| 62.2 to 64.8 | 0.1 | 0.6 | 1.6 | 2.9 | 4.3 | 1.5 |
| 64.8 to 67.4 | 0.0 | 0.2 | 0.5 | 1.3 | 1.5 | 0.5 |
| 77.7 to 80.3 | 0.0 | 0.2 | 0.4 | 0.8 | 1.3 | 0.4 |
| 80.3 to 82.9 | 0.1 | 0.6 | 1.3 | 2.5 | 3.8 | 1.2 |
| 82.9 to 85.5 | 0.1 | 0.6 | 1.2 | 2.7 | 3.7 | 1.2 |
| 85.5 to 88.1 | 0.1 | 0.6 | 1.2 | 2.8 | 3.6 | 1.2 |
| 124.4 to 127.0 | 0.1 | 0.7 | 1.5 | 3.1 | 3.9 | 1.4 |
| 127.0 to 129.6 | 0.2 | 1.2 | 2.3 | 5.0 | 6.3 | 2.1 |
| 129.6 to 132.2 | 0.1 | 0.5 | 0.8 | 1.8 | 2.4 | 0.8 |
| 132.2 to 134.7 | 0.0 | 0.1 | 0.3 | 0.5 | 0.7 | 0.2 |
| 134.7 to 137.3 | 0.0 | 0.2 | 0.3 | 0.7 | 1.0 | 0.3 |

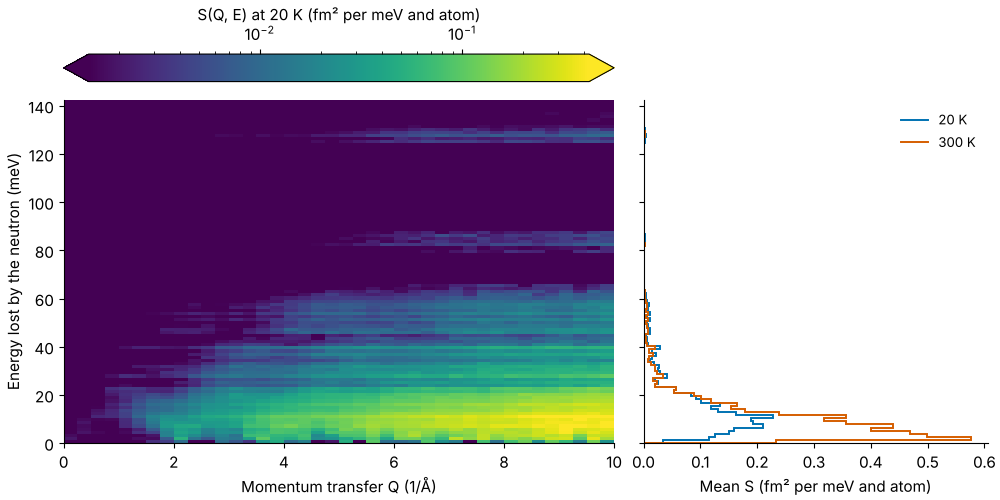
The coherent one-phonon scattering by a powder of S2 at 20 K (left, on a logarithmic scale), and its mean over Q from 2 to 10 1/Å at two temperatures (right). The speckle comes from sampling 100 vectors in each shell of Q.

These are the peaks of the mean spectrum at 20 K. A peak is a bin, 1.30 meV wide, that stands over three combined standard errors above the dip between it and any higher one. The search starts after the first bin that lies wholly above 0.1 THz, and at most the ten highest are listed.

| Energy (meV) | THz | S (fm² per meV and atom) | Standard error of S over ten batches of directions |
| --- | --- | --- | --- |
| 7.1 | 1.72 | 0.2108 | ±0.0030 |
| 11.0 | 2.66 | 0.2286 | ±0.0018 |
| 16.2 | 3.92 | 0.1345 | ±0.0010 |
| 22.7 | 5.48 | 0.0580 | ±0.0007 |
| 25.3 | 6.11 | 0.0256 | ±0.0005 |
| 27.9 | 6.74 | 0.0414 | ±0.0005 |
| 31.7 | 7.68 | 0.0280 | ±0.0005 |
| 36.9 | 8.93 | 0.0216 | ±0.0005 |
| 39.5 | 9.56 | 0.0283 | ±0.0006 |
| 46.0 | 11.12 | 0.0121 | ±0.0003 |

## Limits

The bars cover the sampling alone. Incoherent scattering, absorption, scattering by several phonons and the modes' widths are left out, as is which Q and E an instrument can reach. No separate long-range electric term is added to the phonons, so the splitting of longitudinal from transverse optical modes is missing at Γ and rough near it.
